# The orderings of Mg3Ga2B4O12 on framework F1

The nominal charges in Mg3Ga2B4O12 are Mg +2, Ga +3, B +3 and O -2. This lists ways in which its elements can be arranged on one framework, each relaxed, atoms and cell together. These energies come from a learned interatomic potential, not from DFT, and are for static structures at zero pressure.

Framework F1 was taken from state S1. In its cell of 63 atoms, Mg and Ga share sites, which gives 5005 arrangements. With the shared sites taken as alike it has space group P-1, and 6 symmetry operations map the cell on itself. Symmetry leaves 855 distinct ones, and all were relaxed.

The mean cell, in Å and degrees: a 8.124, b 9.435, c 9.857, α 99.3, β 65.8, γ 69.2
Its other atoms, in fractional coordinates:
B 0.302 0.853 0.212
B 0.372 0.933 0.796
B 0.628 0.734 0.204
B 0.699 0.813 0.787
B 0.302 0.521 0.212
B 0.371 0.600 0.798
B 0.628 0.400 0.204
B 0.699 0.480 0.788
B 0.302 0.187 0.212
B 0.372 0.268 0.796
B 0.628 0.066 0.204
B 0.698 0.146 0.787
O 0.195 0.921 0.376
O 0.135 0.815 0.628
O 0.161 0.013 0.892
O 0.199 0.872 0.132
O 0.539 0.782 0.365
O 0.459 0.886 0.636
O 0.496 0.899 0.860
O 0.506 0.768 0.139
O 0.867 0.851 0.371
O 0.806 0.744 0.623
O 0.803 0.793 0.866
O 0.839 0.654 0.109
O 0.194 0.588 0.377
O 0.134 0.482 0.626
O 0.160 0.682 0.895
O 0.199 0.541 0.133
O 0.539 0.449 0.365
O 0.457 0.553 0.637
O 0.495 0.566 0.861
O 0.505 0.434 0.139
O 0.868 0.517 0.372
O 0.806 0.412 0.623
O 0.802 0.460 0.867
O 0.839 0.319 0.109
O 0.195 0.255 0.376
O 0.135 0.148 0.626
O 0.161 0.350 0.892
O 0.200 0.206 0.132
O 0.539 0.112 0.364
O 0.459 0.222 0.636
O 0.496 0.233 0.860
O 0.506 0.100 0.139
O 0.867 0.184 0.372
O 0.805 0.077 0.623
O 0.801 0.126 0.867
O 0.839 0.985 0.109
The shared sites:
1 0.999 0.833 0.500
2 0.964 0.911 0.868
3 0.300 0.582 0.530
4 0.698 0.085 0.471
5 0.036 0.757 0.134
6 0.999 0.500 0.500
7 0.964 0.577 0.868
8 0.302 0.248 0.529
9 0.699 0.751 0.470
10 0.036 0.423 0.133
11 0.999 0.166 0.500
12 0.964 0.243 0.868
13 0.302 0.915 0.529
14 0.697 0.419 0.472
15 0.035 0.091 0.133

Each line gives the elements on the shared sites in that order, the space group before relaxing if it isn't P1, the number of arrangements that symmetry makes the same as this one, the relaxed volume in Å³/atom, and the energy in meV per atom above the lowest state of Mg3Ga2B4O12 that the search found. These are the 100 lowest of the 855, in no order.

Mg Ga Mg Ga Mg Mg Mg Ga Mg Mg Mg Ga Ga Ga Mg, ×6, 9.54, +16.8
Ga Ga Mg Ga Mg Mg Mg Ga Mg Mg Mg Mg Ga Ga Mg, ×6, 9.61, +15.3
Ga Mg Mg Ga Mg Ga Mg Mg Mg Mg Mg Ga Ga Ga Mg, ×6, 9.35, +18.7
Ga Mg Ga Mg Mg Mg Mg Mg Ga Mg Mg Ga Ga Ga Mg, ×6, 9.40, +18.7
Ga Mg Mg Mg Mg Mg Ga Ga Ga Mg Mg Ga Mg Ga Mg, ×6, 9.37, +18.4
Mg Ga Ga Ga Mg Mg Mg Mg Ga Mg Mg Mg Ga Ga Mg, ×6, 9.77, +8.5
Ga Mg Mg Mg Mg Mg Ga Mg Ga Mg Mg Mg Ga Ga Ga, ×6, 9.24, +19.3
Ga Ga Ga Ga Mg Mg Mg Mg Mg Mg Mg Mg Ga Ga Mg, ×6, 9.68, +17.8
Mg Ga Ga Ga Mg Mg Mg Mg Mg Mg Mg Ga Ga Ga Mg, ×6, 9.55, +17.2
Mg Mg Ga Ga Mg Mg Mg Ga Mg Ga Ga Mg Ga Mg Mg, ×6, 9.60, +17.6
Ga Mg Mg Mg Mg Mg Mg Ga Ga Mg Mg Ga Ga Ga Mg, ×6, 9.62, +15.5
Ga Mg Mg Ga Mg Mg Mg Ga Mg Mg Mg Ga Ga Ga Mg, ×6, 9.62, +14.8
Ga Mg Ga Ga Mg Mg Ga Mg Ga Mg Mg Mg Ga Mg Mg, ×6, 9.62, +18.0
Mg Mg Ga Ga Mg Mg Mg Mg Ga Mg Mg Ga Ga Ga Mg, ×6, 9.75, +7.5
Ga Mg Ga Ga Mg Mg Mg Mg Ga Mg Mg Mg Ga Ga Mg, ×6, 9.85, +13.2
Mg Ga Ga Mg Mg Mg Mg Mg Ga Mg Mg Ga Ga Ga Mg, ×6, 9.42, +19.4
Ga Mg Mg Ga Mg Mg Ga Mg Mg Mg Mg Mg Ga Ga Ga, ×6, 9.35, +17.9
Mg Mg Mg Ga Ga Mg Mg Mg Ga Mg Mg Ga Ga Ga Mg, ×6, 9.51, +19.1
Ga Mg Mg Ga Mg Mg Ga Ga Ga Mg Mg Mg Ga Mg Mg, ×6, 9.46, +18.6
Ga Mg Ga Ga Mg Mg Mg Mg Mg Mg Mg Ga Ga Ga Mg, ×6, 9.60, +16.4
Ga Mg Mg Ga Mg Mg Mg Ga Ga Mg Mg Mg Ga Ga Mg, ×6, 9.84, +10.9
Ga Ga Mg Mg Mg Mg Mg Ga Ga Mg Mg Mg Ga Ga Mg, ×6, 9.65, +16.9
Mg Mg Mg Ga Ga Mg Mg Ga Ga Mg Mg Mg Ga Ga Mg, ×6, 9.76, +9.8
Mg Mg Ga Mg Mg Ga Mg Ga Ga Mg Mg Mg Ga Mg Ga, ×6, 9.56, +17.4
Mg Ga Mg Mg Ga Mg Mg Ga Ga Mg Mg Mg Ga Ga Mg, P-1, ×3, 9.54, +13.8
Ga Ga Mg Mg Mg Mg Mg Ga Ga Mg Mg Mg Mg Ga Ga, ×6, 9.29, +18.9
Mg Mg Ga Mg Ga Mg Mg Mg Ga Mg Ga Ga Mg Ga Mg, ×6, 9.29, +18.0
Ga Mg Ga Ga Ga Mg Mg Mg Mg Mg Mg Mg Ga Ga Mg, ×6, 9.66, +18.1
Mg Mg Ga Ga Ga Mg Mg Mg Mg Mg Mg Ga Ga Ga Mg, P-1, ×3, 9.51, +12.8
Mg Ga Mg Mg Ga Mg Ga Ga Ga Mg Mg Mg Mg Ga Mg, ×6, 9.33, +18.6
Mg Mg Ga Ga Ga Mg Mg Mg Ga Mg Mg Mg Ga Ga Mg, ×6, 9.74, +10.3
Ga Mg Ga Ga Mg Mg Ga Ga Mg Mg Mg Mg Mg Ga Mg, ×6, 9.46, +17.6
Mg Ga Ga Mg Ga Mg Mg Mg Ga Mg Mg Mg Ga Ga Mg, ×6, 9.41, +18.0
Mg Mg Ga Ga Mg Ga Mg Mg Ga Mg Ga Mg Ga Mg Mg, P-1, ×3, 9.66, +15.7
Mg Mg Ga Ga Mg Mg Mg Ga Ga Mg Mg Mg Ga Ga Mg, P-1, ×1, 9.88, 0.0
Mg Ga Ga Mg Mg Mg Mg Mg Ga Ga Mg Mg Ga Ga Mg, P-1, ×3, 9.46, +16.9
Mg Mg Ga Ga Ga Mg Ga Mg Ga Mg Mg Mg Ga Mg Mg, ×6, 9.54, +14.6
Mg Mg Ga Ga Mg Mg Mg Ga Mg Ga Mg Mg Ga Mg Ga, ×6, 9.52, +15.7
Mg Mg Mg Mg Ga Mg Mg Ga Ga Mg Mg Ga Ga Ga Mg, ×6, 9.52, +13.1
Ga Mg Ga Mg Mg Mg Ga Ga Ga Mg Mg Mg Mg Ga Mg, ×6, 9.62, +14.5
Mg Ga Mg Ga Mg Mg Mg Mg Ga Mg Mg Ga Ga Ga Mg, ×6, 9.57, +18.5
Mg Ga Ga Ga Ga Mg Mg Mg Mg Mg Mg Mg Ga Ga Mg, ×6, 9.56, +14.9
Mg Ga Ga Mg Ga Mg Mg Mg Ga Mg Ga Mg Mg Ga Mg, ×6, 9.29, +18.2
Mg Ga Ga Ga Ga Mg Mg Mg Ga Mg Mg Ga Mg Mg Mg, ×6, 9.36, +19.2
Ga Mg Mg Mg Mg Mg Mg Ga Ga Mg Mg Ga Mg Ga Ga, ×6, 9.33, +17.2
Mg Mg Ga Mg Ga Mg Mg Mg Ga Mg Mg Ga Ga Ga Mg, ×6, 9.38, +14.5
Mg Mg Ga Mg Mg Mg Mg Mg Ga Ga Mg Ga Ga Ga Mg, ×6, 9.42, +17.0
Mg Mg Ga Ga Mg Ga Mg Ga Mg Mg Mg Mg Ga Mg Ga, ×6, 9.58, +16.3
Mg Mg Ga Ga Mg Ga Mg Mg Mg Ga Mg Mg Ga Mg Ga, ×6, 9.34, +19.2
Ga Mg Ga Mg Mg Mg Mg Mg Ga Mg Mg Ga Mg Ga Ga, ×6, 9.29, +18.4
Ga Mg Mg Mg Mg Mg Ga Ga Ga Ga Mg Mg Mg Ga Mg, ×6, 9.36, +19.1
Mg Mg Mg Ga Ga Mg Ga Mg Mg Mg Mg Ga Ga Ga Mg, ×6, 9.30, +18.6
Mg Mg Ga Ga Mg Mg Ga Mg Ga Mg Mg Mg Ga Ga Mg, ×6, 9.73, +7.8
Ga Mg Ga Ga Mg Mg Mg Mg Ga Mg Mg Ga Ga Mg Mg, ×6, 9.63, +18.5
Ga Mg Mg Ga Mg Mg Ga Ga Mg Mg Mg Mg Ga Ga Mg, ×6, 9.59, +13.2
Ga Mg Mg Ga Mg Mg Ga Mg Mg Ga Mg Mg Ga Ga Mg, ×6, 9.33, +16.9
Mg Mg Ga Mg Mg Mg Mg Ga Ga Mg Ga Mg Ga Mg Ga, ×6, 9.59, +17.0
Mg Mg Ga Ga Mg Ga Mg Ga Ga Mg Ga Mg Mg Mg Mg, ×6, 9.71, +18.7
Ga Mg Ga Ga Mg Mg Ga Mg Mg Mg Mg Mg Ga Ga Mg, ×6, 9.61, +16.3
Mg Mg Ga Ga Mg Mg Ga Mg Mg Mg Mg Ga Ga Ga Mg, ×6, 9.53, +16.2
Mg Ga Ga Mg Ga Mg Mg Ga Ga Mg Mg Mg Mg Ga Mg, ×6, 9.53, +12.7
Mg Mg Mg Ga Ga Mg Ga Mg Ga Mg Mg Mg Ga Ga Mg, ×6, 9.50, +17.5
Mg Mg Ga Ga Ga Mg Mg Ga Ga Mg Mg Mg Mg Ga Mg, ×6, 9.74, +9.5
Mg Ga Mg Ga Ga Mg Ga Mg Mg Mg Mg Mg Ga Ga Mg, ×6, 9.32, +19.3
Mg Mg Ga Mg Mg Mg Ga Mg Ga Mg Mg Ga Ga Ga Mg, ×6, 9.36, +18.5
Mg Ga Ga Ga Ga Mg Mg Ga Mg Mg Mg Mg Mg Ga Mg, P-1, ×3, 9.38, +15.1
Mg Mg Ga Ga Mg Ga Mg Ga Ga Mg Mg Mg Ga Mg Mg, ×6, 9.85, +10.5
Mg Ga Ga Ga Mg Mg Mg Mg Ga Mg Mg Ga Ga Mg Mg, ×6, 9.56, +16.8
Mg Ga Ga Ga Mg Mg Mg Mg Ga Mg Mg Ga Mg Ga Mg, ×6, 9.53, +15.5
Ga Mg Mg Mg Mg Mg Ga Ga Ga Mg Mg Mg Ga Ga Mg, ×6, 9.62, +14.5
Mg Ga Ga Ga Mg Mg Ga Mg Mg Mg Mg Mg Ga Ga Mg, ×6, 9.54, +17.2
Mg Mg Ga Mg Ga Mg Mg Ga Ga Mg Mg Ga Mg Ga Mg, P-1, ×3, 9.49, +10.9
Ga Mg Mg Mg Mg Mg Ga Ga Ga Mg Mg Mg Mg Ga Ga, ×6, 9.31, +16.5
Mg Ga Mg Ga Ga Mg Mg Ga Mg Mg Mg Ga Mg Ga Mg, ×6, 9.29, +18.5
Ga Mg Ga Mg Mg Mg Mg Ga Ga Mg Mg Ga Mg Ga Mg, ×6, 9.55, +13.1
Mg Mg Ga Ga Ga Ga Mg Ga Mg Mg Mg Mg Ga Mg Mg, ×6, 9.61, +15.9
Ga Mg Mg Mg Mg Mg Mg Ga Ga Ga Mg Ga Mg Ga Mg, ×6, 9.35, +19.1
Mg Ga Ga Ga Ga Mg Mg Mg Ga Mg Mg Mg Ga Mg Mg, P-1, ×3, 9.59, +16.8
Ga Mg Mg Mg Ga Mg Mg Ga Ga Mg Mg Ga Mg Ga Mg, ×6, 9.34, +18.0
Mg Mg Ga Ga Mg Ga Mg Ga Ga Mg Mg Mg Mg Mg Ga, ×6, 9.59, +16.2
Mg Ga Mg Ga Ga Mg Mg Ga Ga Mg Mg Mg Mg Ga Mg, ×6, 9.50, +16.5
Mg Ga Ga Ga Mg Mg Mg Mg Mg Mg Mg Mg Ga Ga Ga, P-1, ×3, 9.56, +15.6
Mg Mg Ga Mg Ga Mg Ga Mg Ga Mg Mg Mg Ga Ga Mg, P-1, ×3, 9.42, +17.2
Ga Ga Ga Ga Mg Mg Mg Ga Mg Mg Mg Mg Mg Ga Mg, ×6, 9.44, +18.1
Mg Mg Ga Ga Ga Mg Ga Mg Mg Mg Mg Mg Ga Ga Mg, ×6, 9.52, +14.1
Ga Ga Ga Mg Mg Mg Mg Ga Ga Mg Mg Mg Mg Ga Mg, ×6, 9.63, +15.2
Mg Ga Ga Mg Mg Mg Mg Ga Ga Mg Mg Ga Mg Ga Mg, ×6, 9.51, +15.5
Ga Mg Mg Ga Ga Mg Mg Ga Mg Mg Mg Ga Mg Ga Mg, ×6, 9.28, +19.3
Mg Mg Ga Ga Ga Mg Mg Mg Ga Mg Mg Ga Mg Ga Mg, ×6, 9.48, +15.7
Ga Mg Ga Ga Mg Mg Ga Ga Ga Mg Mg Mg Mg Mg Mg, ×6, 9.64, +16.6
Mg Ga Ga Mg Ga Mg Mg Mg Ga Mg Mg Ga Mg Ga Mg, ×6, 9.29, +18.9
Mg Mg Ga Ga Ga Mg Mg Mg Ga Mg Mg Ga Ga Mg Mg, ×6, 9.53, +13.2
Mg Mg Mg Ga Ga Mg Ga Ga Mg Mg Mg Mg Ga Ga Mg, P-1, ×3, 9.51, +13.1
Ga Ga Mg Mg Mg Mg Mg Ga Ga Ga Mg Mg Mg Ga Mg, ×6, 9.32, +18.3
Mg Mg Mg Ga Ga Mg Mg Ga Ga Mg Mg Ga Mg Ga Mg, ×6, 9.50, +18.3
Ga Mg Ga Ga Mg Mg Mg Ga Mg Mg Mg Ga Mg Ga Mg, ×6, 9.40, +16.6
Ga Mg Mg Ga Mg Mg Ga Mg Mg Mg Mg Ga Ga Ga Mg, ×6, 9.34, +19.1
Ga Mg Ga Ga Mg Mg Mg Mg Ga Mg Mg Ga Mg Mg Ga, ×6, 9.35, +19.4
Mg Ga Mg Mg Ga Mg Mg Ga Ga Mg Mg Ga Mg Ga Mg, ×6, 9.34, +16.5
Ga Mg Mg Ga Mg Mg Ga Ga Mg Mg Mg Mg Mg Ga Ga, ×6, 9.28, +18.6

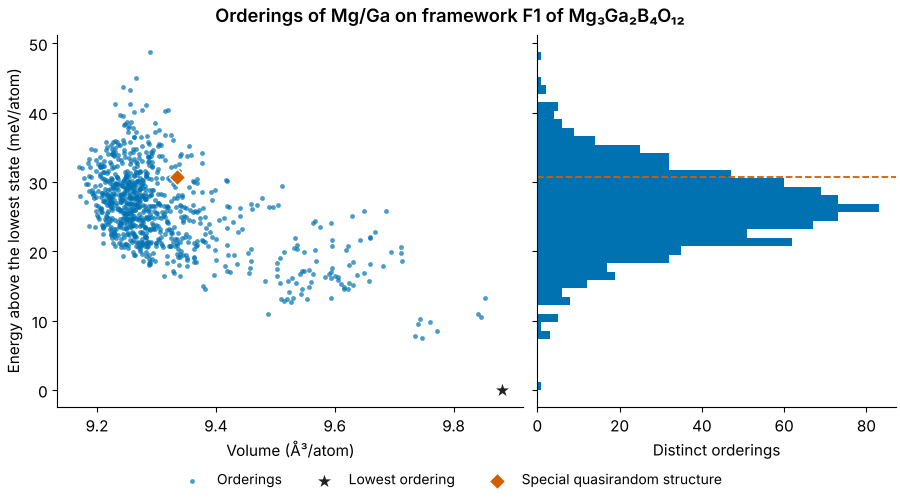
The 855 distinct orderings of Mg/Ga in the 63-atom cell of framework F1 lie from 0.0 to +48.8 meV/atom once relaxed. The special quasirandom structure lies at +30.7. The mean over all arrangements is +26.1.
